# The search for the structures of Al5Bi2Cl21

The nominal charges in Al5Bi2Cl21 are Al +3, Bi +3 and Cl -1. A search relaxed 28570 starts, in cells of up to 56 atoms, and found 2386 distinct states, numbered from the lowest. These energies come from a learned interatomic potential, not from DFT, and are for static structures at zero pressure. They are in meV per atom above the lowest state. A structure is given by its space group, its conventional cell in Å and degrees, and one atom of each site, with its Wyckoff position and fractional coordinates. Wave vectors and meshes refer to the primitive cell that was calculated, which isn't always the one printed. An atom's neighbours are those within 1.2 times the distance of its nearest, with each distance scaled by the two atoms' covalent radii, and any within the sum of those radii.

## The course of the search

Of the states, 386 lie within 5 meV/atom of the lowest, 467 within 10, 656 within 25, 2111 within 50 and 2251 within 100. After the first search, 3 more lineages each began from starts of their own, and then all were merged. Before the merger the first search ended at 0.0 meV/atom, and the others at 0.0, 0.0 and +0.1. No start reached the lowest state directly: it came from changing or reordering another. Within 50 meV/atom of it, starts reached 2107 states, 1534 of them only once and 137 twice. By the Chao1 estimate about 8520 more in that range were missed.

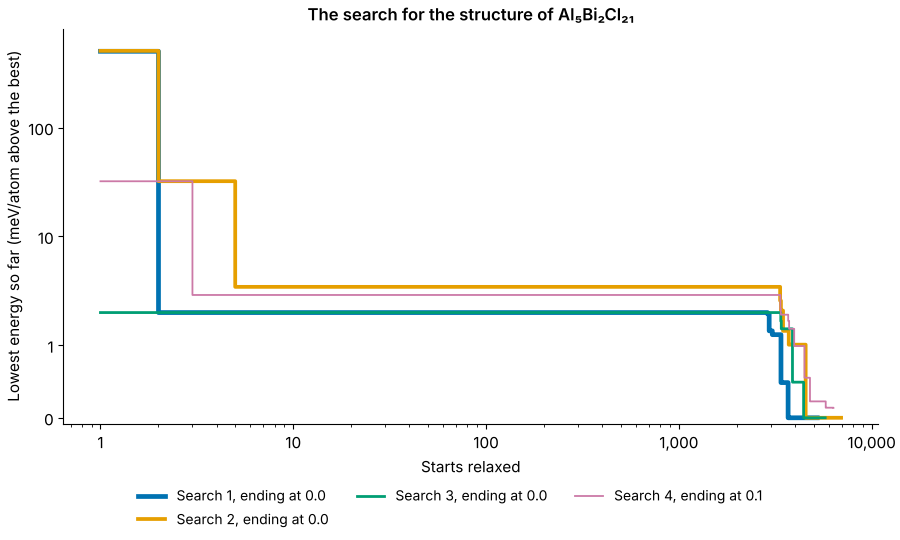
The lowest energy against the number of starts in 4 independent searches, which ended at 0.0, 0.0, 0.0 and 0.1 meV/atom above the lowest state. They were then merged, and 3,960 more starts, not shown, found nothing lower. The energy axis is linear up to 1 meV/atom and logarithmic above.

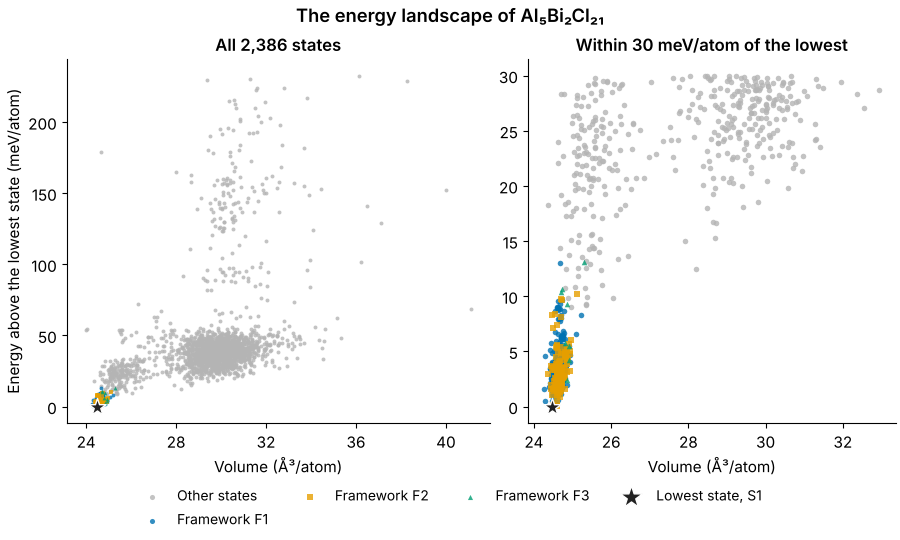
The energy and volume of the 2,386 states that the search relaxed fully, of which 858 lie within 30 meV/atom of the lowest. The lowest, S1, has space group P1 and 24.46 Å³/atom. Only the lower starts were followed to the end, so high states are under-counted. A framework's colour marks any state that loosely matches its geometry, in a cell of any size.

## The low-lying structures

S1, with 56 atoms in the cell that was calculated:
P1; a 10.100, b 10.735, c 13.037, α 87.6, β 89.6, γ 76.0
Al 0.284 0.974 0.305
Al 0.144 0.327 0.831
Al 0.554 0.821 0.737
Al 0.475 0.197 0.279
Al 0.735 0.048 0.690
Al 0.109 0.507 0.604
Al 0.695 0.230 0.468
Al 0.587 0.638 0.959
Al 0.963 0.098 0.866
Al 0.883 0.454 0.424
Bi 0.842 0.638 0.169
Bi 0.050 0.904 0.110
Bi 0.382 0.400 0.034
Bi 0.310 0.759 0.542
Cl 0.909 0.395 0.255
Cl 0.939 0.142 0.040
Cl 0.246 0.195 0.276
Cl 0.706 0.182 0.296
Cl 0.634 0.415 0.993
Cl 0.118 0.377 0.000
Cl 0.171 0.291 0.657
Cl 0.255 0.007 0.481
Cl 0.509 0.038 0.697
Cl 0.965 0.047 0.695
Cl 0.922 0.237 0.470
Cl 0.467 0.234 0.453
Cl 0.502 0.161 0.104
Cl 0.539 0.855 0.912
Cl 0.790 0.893 0.144
Cl 0.301 0.946 0.129
Cl 0.189 0.108 0.866
Cl 0.733 0.100 0.860
Cl 0.755 0.013 0.516
Cl 0.818 0.669 0.372
Cl 0.052 0.726 0.564
Cl 0.572 0.765 0.566
Cl 0.512 0.976 0.312
Cl 0.051 0.987 0.300
Cl 0.030 0.880 0.905
Cl 0.088 0.543 0.778
Cl 0.356 0.647 0.959
Cl 0.819 0.623 0.962
Cl 0.781 0.830 0.731
Cl 0.321 0.833 0.733
Cl 0.338 0.754 0.333
Cl 0.418 0.414 0.244
Cl 0.654 0.450 0.432
Cl 0.113 0.452 0.434
Cl 0.108 0.641 0.161
Cl 0.571 0.675 0.132
Cl 0.605 0.605 0.784
Cl 0.669 0.264 0.641
Cl 0.917 0.316 0.826
Cl 0.377 0.318 0.844
Cl 0.338 0.506 0.600
Cl 0.879 0.508 0.594
Al has 6 Cl at 2.28–2.35 Å; Bi has 6 Cl at 2.65–2.79 Å.
Volume 24.46 Å³/atom. Energy 0.0 meV/atom.
By those neighbours, the Al polyhedra share edges with one another and form isolated groups; the Bi polyhedra share edges with one another and form isolated groups. All the bonds between cations and anions together form sheets.

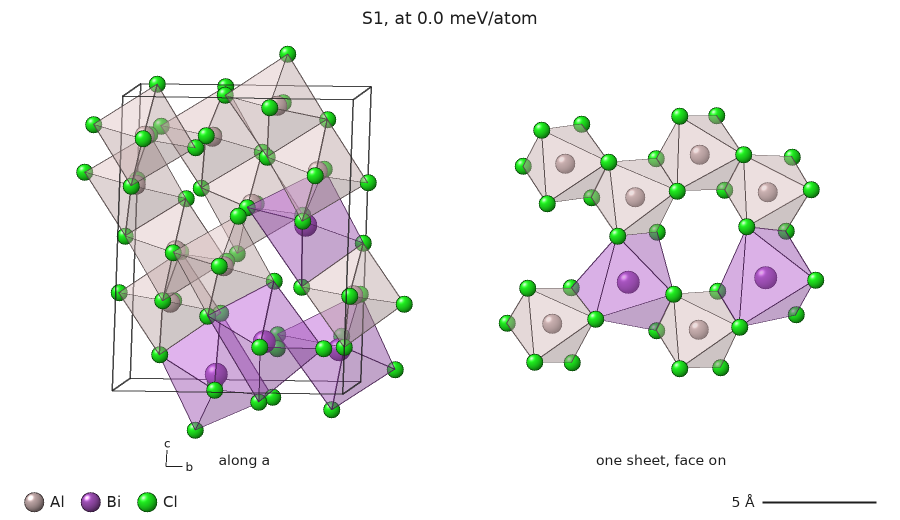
S1, at 0.0 meV/atom, seen along a (left) and as one sheet, face on (right), with its conventional cell outlined. Polyhedra are drawn round Al and Bi.

S2, with 56 atoms in the cell that was calculated:
P-1; a 10.390, b 10.670, c 12.956, α 98.6, β 97.5, γ 100.5
Al 2i 0.812 0.107 0.807
Al 2i 0.483 0.111 0.807
Al 2i 0.381 0.369 0.936
Al 2i 0.049 0.368 0.936
Al 2i 0.734 0.161 0.323
Bi 2i 0.103 0.192 0.343
Bi 2i 0.676 0.470 0.471
Cl 2i 0.896 0.038 0.376
Cl 2i 0.230 0.493 0.886
Cl 2i 0.014 0.748 0.234
Cl 2i 0.654 0.747 0.234
Cl 2i 0.470 0.336 0.525
Cl 2i 0.663 0.238 0.761
Cl 2i 0.916 0.513 0.896
Cl 2i 0.576 0.004 0.365
Cl 2i 0.236 0.999 0.368
Cl 2i 0.555 0.513 0.895
Cl 2i 0.097 0.696 0.724
Cl 2i 0.486 0.774 0.023
Cl 2i 0.129 0.304 0.541
Cl 2i 0.784 0.268 0.499
Cl 2i 0.124 0.772 0.023
Cl 2i 0.632 0.986 0.858
Cl 2i 0.799 0.755 0.014
Cl 2i 0.059 0.034 0.146
Cl 2i 0.743 0.554 0.670
Cl 2i 0.408 0.712 0.721
Cl 2i 0.690 0.037 0.156
Al has 6 Cl at 2.26–2.40 Å; Bi has 6 Cl at 2.56–2.93 Å.
Volume 24.61 Å³/atom. Energy 0.0 meV/atom.
By those neighbours, the Al polyhedra share edges with one another and form chains; the Bi polyhedra share edges with one another and form isolated groups. All the bonds between cations and anions together form sheets.

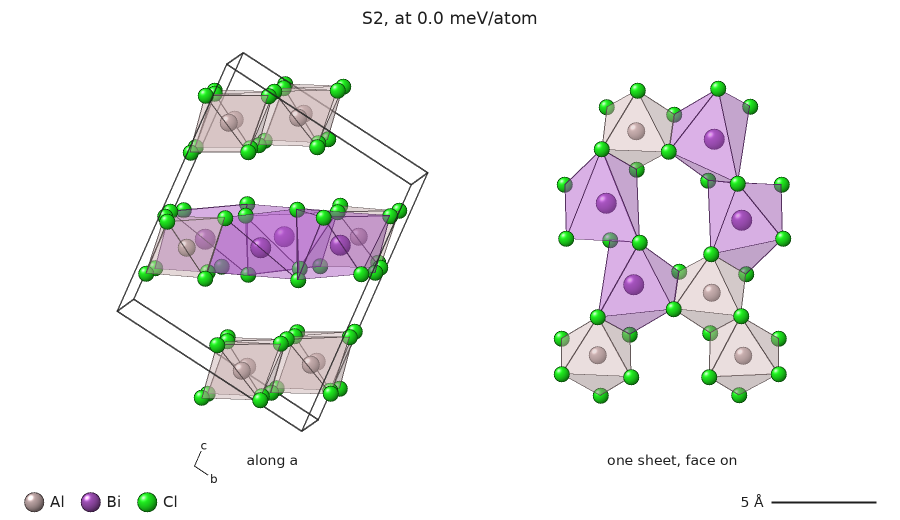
S2, at 0.0 meV/atom, seen along a (left) and as one sheet, face on (right), with its conventional cell outlined. Polyhedra are drawn round Al and Bi.

S3, with 56 atoms in the cell that was calculated:
P-1; a 9.190, b 10.504, c 15.417, α 83.8, β 84.1, γ 68.4
Al 2i 0.368 0.618 0.566
Al 2i 0.368 0.947 0.566
Al 2i 0.826 0.101 0.824
Al 2i 0.901 0.489 0.305
Al 2i 0.895 0.816 0.305
Bi 2i 0.518 0.312 0.983
Bi 2i 0.789 0.760 0.839
Cl 2i 0.636 0.881 0.543
Cl 2i 0.391 0.760 0.666
Cl 2i 0.374 0.079 0.676
Cl 2i 0.347 0.805 0.467
Cl 2i 0.100 0.047 0.587
Cl 2i 0.471 0.893 0.900
Cl 2i 0.526 0.444 0.119
Cl 2i 0.442 0.817 0.168
Cl 2i 0.800 0.598 0.990
Cl 2i 0.171 0.764 0.067
Cl 2i 0.631 0.550 0.323
Cl 2i 0.637 0.517 0.543
Cl 2i 0.901 0.313 0.411
Cl 2i 0.835 0.264 0.713
Cl 2i 0.846 0.925 0.935
Cl 2i 0.097 0.021 0.807
Cl 2i 0.815 0.958 0.721
Cl 2i 0.902 0.636 0.407
Cl 2i 0.873 0.676 0.205
Cl 2i 0.095 0.640 0.811
Cl 2i 0.832 0.593 0.704
Al has 6 Cl at 2.28–2.35 Å; Bi has 6 Cl at 2.63–2.84 Å.
Volume 24.50 Å³/atom. Energy +0.1 meV/atom.
By those neighbours, the Al polyhedra share edges with one another and form chains; the Bi polyhedra share edges with one another and form isolated groups. All the bonds between cations and anions together form sheets.

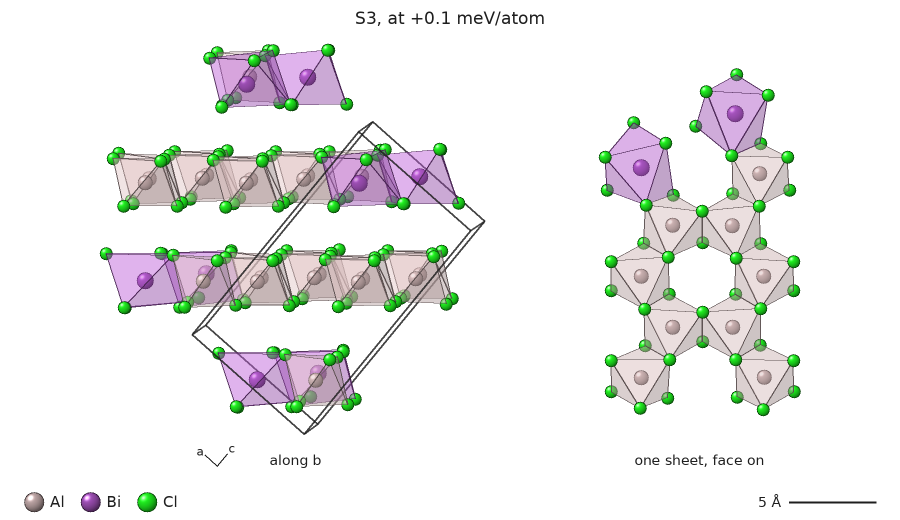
S3, at +0.1 meV/atom, seen along b (left) and as one sheet, face on (right), with its conventional cell outlined. Polyhedra are drawn round Al and Bi.

S4, with 56 atoms in the cell that was calculated:
P-1; a 10.402, b 10.539, c 13.563, α 80.9, β 83.3, γ 69.9
Al 2i 0.809 0.895 0.306
Al 2i 0.480 0.891 0.307
Al 2i 0.736 0.844 0.833
Al 2i 0.379 0.631 0.435
Al 2i 0.048 0.632 0.435
Bi 2i 0.107 0.803 0.845
Bi 2i 0.671 0.544 0.990
Cl 2i 0.543 0.658 0.310
Cl 2i 0.659 0.898 0.190
Cl 2i 0.337 0.922 0.180
Cl 2i 0.315 0.865 0.430
Cl 2i 0.631 0.876 0.423
Cl 2i 0.391 0.125 0.302
Cl 2i 0.565 0.832 0.949
Cl 2i 0.927 0.845 0.716
Cl 2i 0.817 0.609 0.829
Cl 2i 0.874 0.826 0.960
Cl 2i 0.886 0.602 0.561
Cl 2i 0.228 0.641 0.320
Cl 2i 0.905 0.660 0.311
Cl 2i 0.200 0.622 0.552
Cl 2i 0.953 0.866 0.431
Cl 2i 0.497 0.552 0.864
Cl 2i 0.165 0.540 0.842
Cl 2i 0.221 0.707 0.040
Cl 2i 0.475 0.398 0.439
Cl 2i 0.727 0.127 0.309
Cl 2i 0.967 0.917 0.177
Al has 6 Cl at 2.26–2.40 Å; Bi has 6 Cl at 2.58–2.91 Å.
Volume 24.57 Å³/atom. Energy +0.2 meV/atom.
By those neighbours, the Al polyhedra share edges with one another and form chains; the Bi polyhedra share edges with one another and form isolated groups. All the bonds between cations and anions together form sheets.

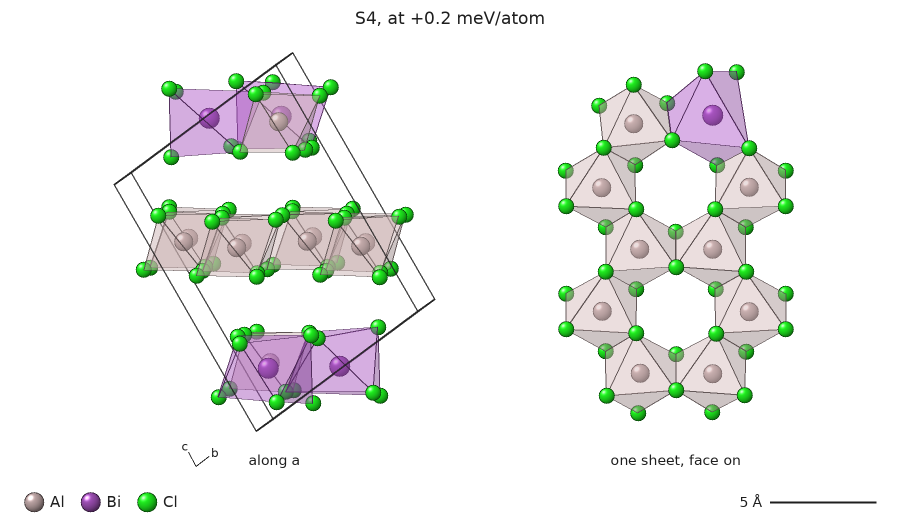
S4, at +0.2 meV/atom, seen along a (left) and as one sheet, face on (right), with its conventional cell outlined. Polyhedra are drawn round Al and Bi.

S5, with 56 atoms in the cell that was calculated:
P-1; a 10.472, b 10.889, c 12.682, α 101.2, β 97.5, γ 99.7
Al 2i 0.731 0.263 0.125
Al 2i 0.402 0.267 0.127
Al 2i 0.294 0.523 0.265
Al 2i 0.966 0.522 0.257
Al 2i 0.166 0.002 0.001
Bi 2i 0.896 0.825 0.414
Bi 2i 0.520 0.827 0.426
Cl 2i 0.854 0.356 0.788
Cl 2i 0.010 0.116 0.945
Cl 2i 0.940 0.951 0.618
Cl 2i 0.622 0.011 0.626
Cl 2i 0.901 0.399 0.081
Cl 2i 0.421 0.618 0.927
Cl 2i 0.838 0.661 0.212
Cl 2i 0.539 0.324 0.771
Cl 2i 0.271 0.408 0.087
Cl 2i 0.553 0.146 0.178
Cl 2i 0.709 0.956 0.349
Cl 2i 0.982 0.367 0.561
Cl 2i 0.666 0.860 0.046
Cl 2i 0.303 0.866 0.047
Cl 2i 0.663 0.377 0.555
Cl 2i 0.112 0.392 0.298
Cl 2i 0.296 0.319 0.530
Cl 2i 0.561 0.610 0.698
Cl 2i 0.231 0.131 0.171
Cl 2i 0.866 0.126 0.171
Cl 2i 0.206 0.612 0.700
Al has 6 Cl at 2.28–2.35 Å; Bi has 6 Cl at 2.59–2.87 Å.
Volume 24.61 Å³/atom. Energy +0.4 meV/atom.
By those neighbours, the Al polyhedra share edges with one another and form chains; the Bi polyhedra share edges with one another and form chains. All the bonds between cations and anions together form sheets.

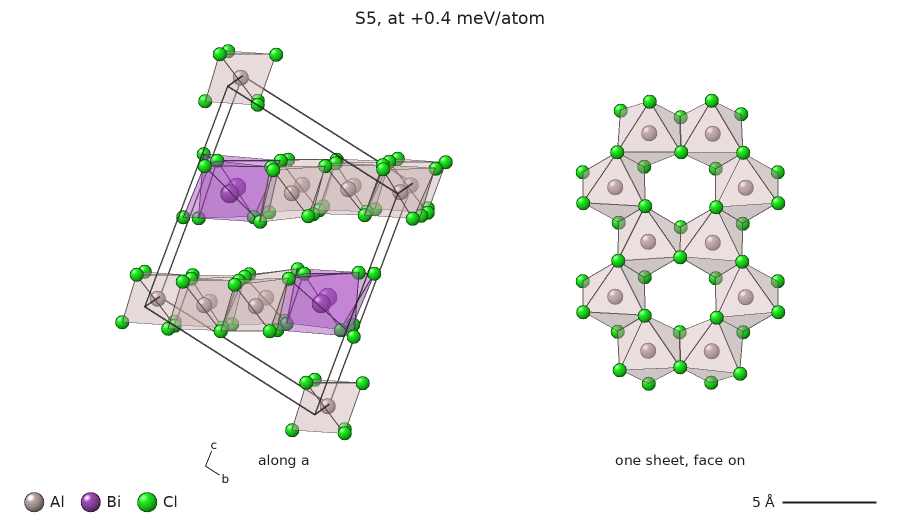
S5, at +0.4 meV/atom, seen along a (left) and as one sheet, face on (right), with its conventional cell outlined. Polyhedra are drawn round Al and Bi.

S6, with 56 atoms in the cell that was calculated:
P1; a 10.129, b 10.731, c 13.020, α 87.5, β 89.7, γ 75.9
Al 0.552 0.809 0.741
Al 0.818 0.665 0.147
Al 0.738 0.036 0.702
Al 0.138 0.538 0.589
Al 0.000 0.893 0.111
Al 0.415 0.402 0.017
Al 0.326 0.762 0.561
Al 0.702 0.222 0.480
Al 0.594 0.627 0.963
Al 0.964 0.077 0.886
Bi 0.240 0.953 0.314
Bi 0.167 0.327 0.830
Bi 0.446 0.222 0.272
Bi 0.904 0.459 0.392
Cl 0.878 0.448 0.182
Cl 0.942 0.110 0.062
Cl 0.176 0.212 0.273
Cl 0.712 0.187 0.303
Cl 0.640 0.410 0.006
Cl 0.186 0.401 0.022
Cl 0.188 0.319 0.623
Cl 0.261 0.980 0.519
Cl 0.509 0.030 0.706
Cl 0.969 0.026 0.715
Cl 0.930 0.213 0.477
Cl 0.472 0.234 0.478
Cl 0.482 0.187 0.070
Cl 0.531 0.843 0.915
Cl 0.774 0.886 0.112
Cl 0.232 0.884 0.118
Cl 0.193 0.073 0.884
Cl 0.734 0.081 0.874
Cl 0.753 0.004 0.526
Cl 0.794 0.699 0.323
Cl 0.098 0.758 0.558
Cl 0.555 0.759 0.570
Cl 0.500 0.966 0.288
Cl 0.981 0.936 0.284
Cl 0.020 0.860 0.937
Cl 0.101 0.575 0.764
Cl 0.368 0.617 0.964
Cl 0.823 0.625 0.973
Cl 0.778 0.817 0.735
Cl 0.323 0.811 0.732
Cl 0.355 0.714 0.389
Cl 0.396 0.464 0.186
Cl 0.653 0.444 0.443
Cl 0.160 0.499 0.416
Cl 0.044 0.674 0.147
Cl 0.587 0.679 0.135
Cl 0.617 0.592 0.790
Cl 0.686 0.253 0.655
Cl 0.910 0.296 0.850
Cl 0.428 0.337 0.848
Cl 0.364 0.544 0.603
Cl 0.905 0.551 0.577
Al has 6 Cl at 2.29–2.35 Å; Bi has 6 Cl at 2.65–2.77 Å.
Volume 24.49 Å³/atom. Energy +0.5 meV/atom.
By those neighbours, the Al polyhedra share edges with one another and form isolated groups; the Bi polyhedra share edges with one another and form isolated groups. All the bonds between cations and anions together form sheets.

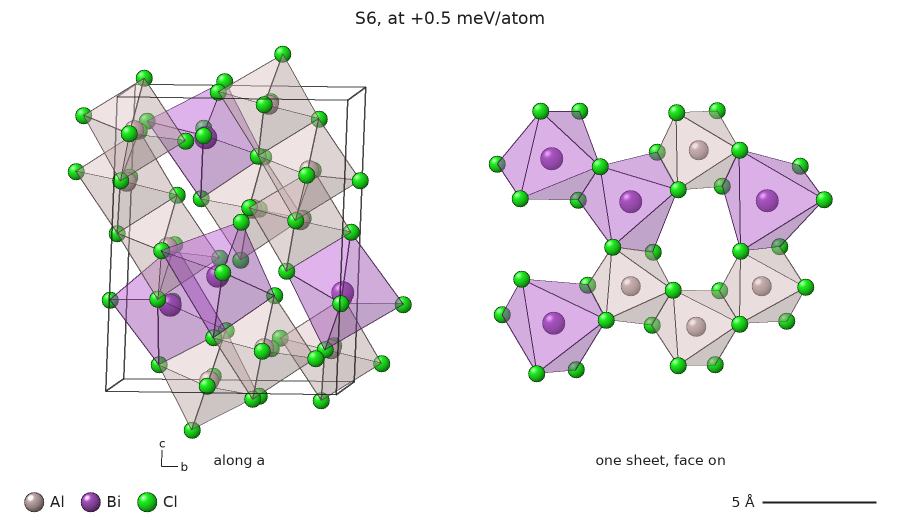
S6, at +0.5 meV/atom, seen along a (left) and as one sheet, face on (right), with its conventional cell outlined. Polyhedra are drawn round Al and Bi.

S7, with 56 atoms in the cell that was calculated:
P-1; a 10.182, b 10.647, c 13.081, α 91.1, β 92.0, γ 104.8
Al 2i 0.734 0.935 0.667
Al 2i 0.822 0.352 0.184
Al 2i 0.885 0.527 0.409
Al 2i 0.593 0.385 0.994
Al 2i 0.704 0.752 0.447
Bi 2i 0.463 0.829 0.249
Bi 2i 0.987 0.899 0.870
Cl 2i 0.104 0.431 0.764
Cl 2i 0.046 0.156 0.930
Cl 2i 0.790 0.157 0.709
Cl 2i 0.279 0.193 0.723
Cl 2i 0.366 0.390 0.986
Cl 2i 0.823 0.399 0.012
Cl 2i 0.815 0.311 0.357
Cl 2i 0.752 0.971 0.493
Cl 2i 0.492 0.073 0.338
Cl 2i 0.034 0.051 0.329
Cl 2i 0.070 0.254 0.548
Cl 2i 0.530 0.264 0.567
Cl 2i 0.528 0.167 0.964
Cl 2i 0.244 0.872 0.849
Cl 2i 0.722 0.882 0.839
Cl 2i 0.684 0.716 0.620
Cl 2i 0.620 0.417 0.817
Cl 2i 0.342 0.467 0.588
Cl 2i 0.886 0.468 0.579
Cl 2i 0.950 0.647 0.823
Cl 2i 0.403 0.641 0.830
Al has 6 Cl at 2.27–2.36 Å; Bi has 6 Cl at 2.63–2.80 Å.
Volume 24.46 Å³/atom. Energy +0.5 meV/atom.
By those neighbours, the Al polyhedra share edges with one another and form chains; the Bi polyhedra share edges with one another and form isolated groups. All the bonds between cations and anions together form sheets.

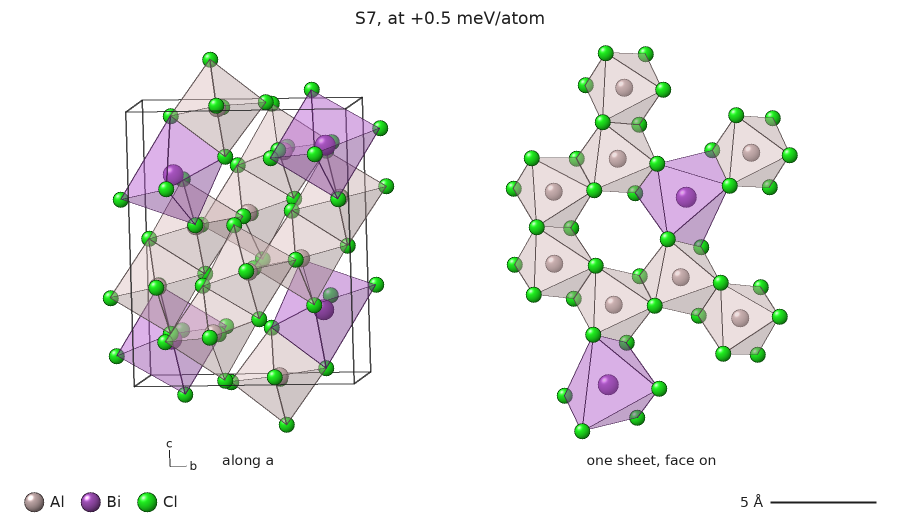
S7, at +0.5 meV/atom, seen along a (left) and as one sheet, face on (right), with its conventional cell outlined. Polyhedra are drawn round Al and Bi.

S8, with 56 atoms in the cell that was calculated:
P-1; a 10.557, b 11.049, c 14.254, α 74.3, β 68.6, γ 62.3
Al 2i 0.484 0.354 0.071
Al 2i 0.935 0.988 0.780
Al 2i 0.724 0.243 0.633
Al 2i 0.838 0.500 0.498
Al 2i 0.606 0.753 0.359
Bi 2i 0.716 0.043 0.194
Bi 2i 0.155 0.317 0.055
Cl 2i 0.650 0.825 0.188
Cl 2i 0.503 0.543 0.095
Cl 2i 0.219 0.475 0.121
Cl 2i 0.460 0.266 0.241
Cl 2i 0.737 0.239 0.030
Cl 2i 0.996 0.858 0.191
Cl 2i 0.876 0.817 0.760
Cl 2i 0.787 0.401 0.664
Cl 2i 0.475 0.396 0.665
Cl 2i 0.694 0.148 0.801
Cl 2i 0.964 0.072 0.610
Cl 2i 0.183 0.833 0.737
Cl 2i 0.785 0.334 0.466
Cl 2i 0.650 0.928 0.385
Cl 2i 0.353 0.898 0.404
Cl 2i 0.592 0.662 0.527
Cl 2i 0.856 0.597 0.331
Cl 2i 0.091 0.357 0.460
Cl 2i 0.105 0.091 0.049
Cl 2i 0.538 0.827 0.959
Cl 2i 0.876 0.472 0.118
Al has 6 Cl at 2.27–2.39 Å; Bi has 6 Cl at 2.57–2.90 Å.
Volume 24.29 Å³/atom. Energy +0.6 meV/atom.
By those neighbours, the Al polyhedra share edges with one another and form isolated groups and chains; the Bi polyhedra share edges with one another and form isolated groups. All the bonds between cations and anions together form sheets.

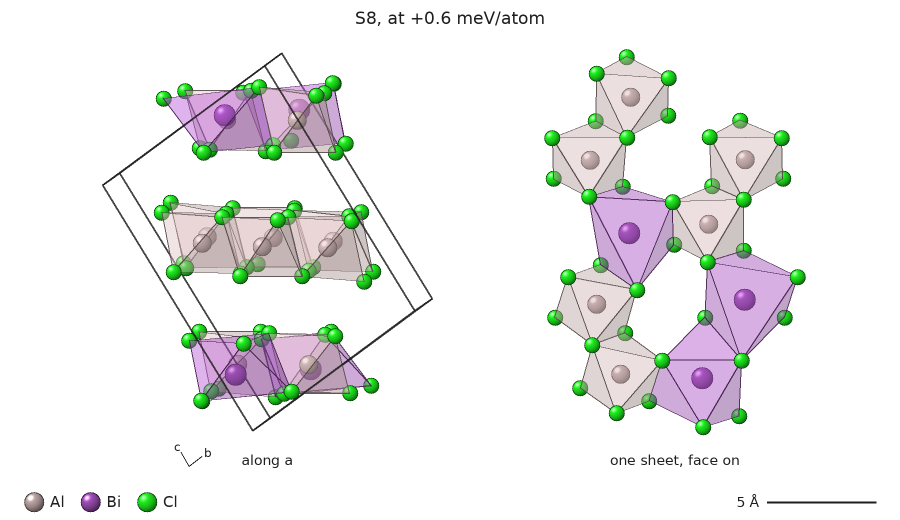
S8, at +0.6 meV/atom, seen along a (left) and as one sheet, face on (right), with its conventional cell outlined. Polyhedra are drawn round Al and Bi.

S9, with 56 atoms in the cell that was calculated:
P1; a 9.296, b 10.408, c 15.468, α 84.4, β 85.1, γ 68.0
Al 0.107 0.183 0.691
Al 0.105 0.515 0.689
Al 0.157 0.267 0.162
Al 0.366 0.617 0.559
Al 0.366 0.948 0.559
Al 0.627 0.047 0.428
Al 0.626 0.378 0.428
Al 0.835 0.729 0.825
Al 0.887 0.481 0.298
Al 0.885 0.812 0.296
Bi 0.181 0.903 0.145
Bi 0.459 0.321 0.007
Bi 0.533 0.675 0.980
Bi 0.812 0.092 0.842
Cl 0.372 0.447 0.670
Cl 0.130 0.329 0.789
Cl 0.103 0.647 0.802
Cl 0.099 0.688 0.582
Cl 0.088 0.371 0.589
Cl 0.836 0.610 0.707
Cl 0.147 0.447 0.065
Cl 0.178 0.071 0.260
Cl 0.147 0.142 0.048
Cl 0.156 0.386 0.280
Cl 0.428 0.174 0.152
Cl 0.890 0.348 0.186
Cl 0.360 0.119 0.450
Cl 0.391 0.759 0.658
Cl 0.375 0.086 0.665
Cl 0.633 0.876 0.537
Cl 0.341 0.805 0.460
Cl 0.099 0.048 0.583
Cl 0.564 0.822 0.835
Cl 0.495 0.486 0.111
Cl 0.482 0.824 0.135
Cl 0.845 0.548 0.922
Cl 0.497 0.509 0.876
Cl 0.233 0.786 0.980
Cl 0.620 0.548 0.318
Cl 0.652 0.190 0.527
Cl 0.633 0.516 0.536
Cl 0.893 0.308 0.405
Cl 0.602 0.236 0.329
Cl 0.360 0.480 0.451
Cl 0.838 0.269 0.707
Cl 0.846 0.853 0.940
Cl 0.759 0.210 0.008
Cl 0.129 0.017 0.801
Cl 0.815 0.924 0.727
Cl 0.511 0.171 0.852
Cl 0.864 0.978 0.186
Cl 0.904 0.625 0.398
Cl 0.894 0.948 0.404
Cl 0.155 0.726 0.280
Cl 0.862 0.667 0.199
Cl 0.618 0.910 0.322
Al has 6 Cl at 2.27–2.38 Å; Bi has 6 Cl at 2.58–2.90 Å.
Volume 24.63 Å³/atom. Energy +0.6 meV/atom.
By those neighbours, the Al polyhedra share edges with one another and form chains; the Bi polyhedra share edges with one another and form isolated groups. All the bonds between cations and anions together form sheets.

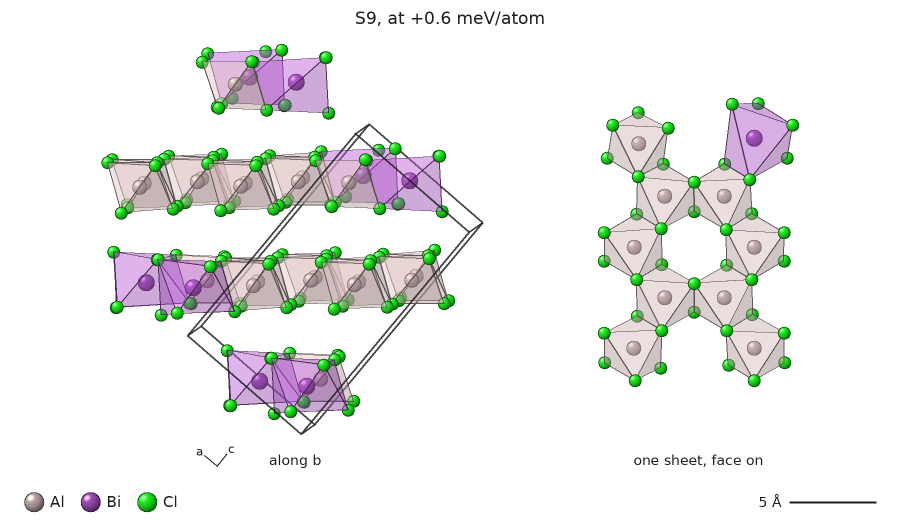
S9, at +0.6 meV/atom, seen along b (left) and as one sheet, face on (right), with its conventional cell outlined. Polyhedra are drawn round Al and Bi.

S10, with 56 atoms in the cell that was calculated:
P-1; a 9.609, b 10.808, c 13.666, α 98.0, β 95.4, γ 100.5
Al 2i 0.871 0.057 0.935
Al 2i 0.872 0.375 0.936
Al 2i 0.600 0.837 0.793
Al 2i 0.321 0.919 0.660
Al 2i 0.288 0.225 0.642
Bi 2i 0.591 0.482 0.776
Bi 2i 0.989 0.313 0.487
Cl 2i 0.842 0.952 0.307
Cl 2i 0.972 0.764 0.091
Cl 2i 0.444 0.662 0.832
Cl 2i 0.230 0.863 0.491
Cl 2i 0.183 0.159 0.480
Cl 2i 0.695 0.888 0.958
Cl 2i 0.726 0.201 0.979
Cl 2i 0.431 0.962 0.823
Cl 2i 0.837 0.250 0.302
Cl 2i 0.887 0.659 0.325
Cl 2i 0.386 0.297 0.810
Cl 2i 0.697 0.497 0.965
Cl 2i 0.758 0.708 0.749
Cl 2i 0.828 0.476 0.554
Cl 2i 0.504 0.197 0.370
Cl 2i 0.030 0.550 0.901
Cl 2i 0.033 0.927 0.901
Cl 2i 0.566 0.608 0.408
Cl 2i 0.458 0.100 0.619
Cl 2i 0.216 0.674 0.230
Cl 2i 0.770 0.011 0.771
Al has 6 Cl at 2.29–2.36 Å; Bi has 6 Cl at 2.64–2.77 Å.
Volume 24.49 Å³/atom. Energy +0.7 meV/atom.
By those neighbours, the Al polyhedra share edges with one another and form chains; the Bi polyhedra share edges with one another and form isolated groups. All the bonds between cations and anions together form sheets.

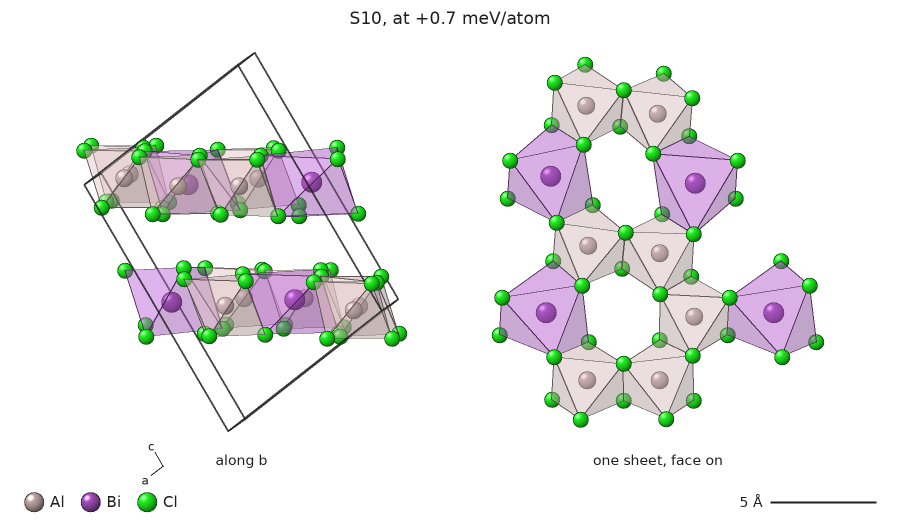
S10, at +0.7 meV/atom, seen along b (left) and as one sheet, face on (right), with its conventional cell outlined. Polyhedra are drawn round Al and Bi.

S11, with 56 atoms in the cell that was calculated:
P-1; a 10.209, b 10.477, c 13.927, α 83.4, β 81.8, γ 70.0
Al 2i 0.735 0.904 0.631
Al 2i 0.738 0.232 0.629
Al 2i 0.002 0.334 0.499
Al 2i 0.480 0.468 0.759
Al 2i 0.470 0.798 0.755
Bi 2i 0.824 0.603 0.088
Bi 2i 0.839 0.975 0.093
Cl 2i 0.979 0.167 0.620
Cl 2i 0.734 0.053 0.742
Cl 2i 0.722 0.374 0.748
Cl 2i 0.762 0.395 0.505
Cl 2i 0.741 0.083 0.518
Cl 2i 0.498 0.327 0.637
Cl 2i 0.863 0.156 0.952
Cl 2i 0.810 0.761 0.221
Cl 2i 0.765 0.126 0.253
Cl 2i 0.816 0.826 0.961
Cl 2i 0.563 0.067 0.113
Cl 2i 0.994 0.484 0.612
Cl 2i 0.975 0.807 0.624
Cl 2i 0.758 0.762 0.507
Cl 2i 0.239 0.552 0.758
Cl 2i 0.094 0.522 0.096
Cl 2i 0.467 0.309 0.883
Cl 2i 0.290 0.257 0.247
Cl 2i 0.506 0.031 0.361
Cl 2i 0.473 0.618 0.870
Cl 2i 0.497 0.643 0.642
Al has 6 Cl at 2.28–2.36 Å; Bi has 6 Cl at 2.58–2.89 Å.
Volume 24.68 Å³/atom. Energy +0.9 meV/atom.
By those neighbours, the Al polyhedra share edges with one another and form chains; the Bi polyhedra share edges with one another and form chains. All the bonds between cations and anions together form sheets.

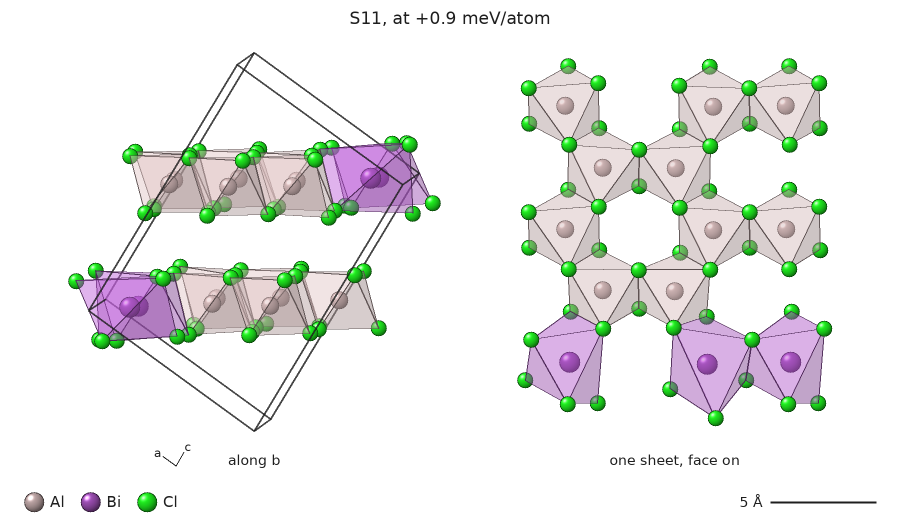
S11, at +0.9 meV/atom, seen along b (left) and as one sheet, face on (right), with its conventional cell outlined. Polyhedra are drawn round Al and Bi.

S12, with 56 atoms in the cell that was calculated:
P-1; a 10.538, b 11.619, c 13.836, α 70.7, β 68.2, γ 63.3
Al 2i 0.120 0.368 0.065
Al 2i 0.013 0.107 0.196
Al 2i 0.770 0.157 0.663
Al 2i 0.551 0.633 0.935
Al 2i 0.685 0.110 0.202
Bi 2i 0.822 0.475 0.511
Bi 2i 0.573 0.820 0.369
Cl 2i 0.873 0.512 0.104
Cl 2i 0.252 0.956 0.163
Cl 2i 0.933 0.981 0.151
Cl 2i 0.062 0.222 0.024
Cl 2i 0.076 0.251 0.236
Cl 2i 0.198 0.494 0.114
Cl 2i 0.543 0.621 0.557
Cl 2i 0.010 0.011 0.632
Cl 2i 0.706 0.014 0.622
Cl 2i 0.799 0.259 0.488
Cl 2i 0.824 0.307 0.701
Cl 2i 0.872 0.643 0.568
Cl 2i 0.309 0.780 0.972
Cl 2i 0.370 0.241 0.018
Cl 2i 0.491 0.486 0.895
Cl 2i 0.440 0.251 0.237
Cl 2i 0.841 0.636 0.313
Cl 2i 0.480 0.707 0.289
Cl 2i 0.632 0.951 0.173
Cl 2i 0.649 0.016 0.380
Cl 2i 0.767 0.244 0.234
Al has 6 Cl at 2.28–2.35 Å; Bi has 6 Cl at 2.61–2.88 Å.
Volume 24.59 Å³/atom. Energy +1.0 meV/atom.
By those neighbours, the Al polyhedra share edges with one another and form chains; the Bi polyhedra share edges with one another and form isolated groups. All the bonds between cations and anions together form sheets.

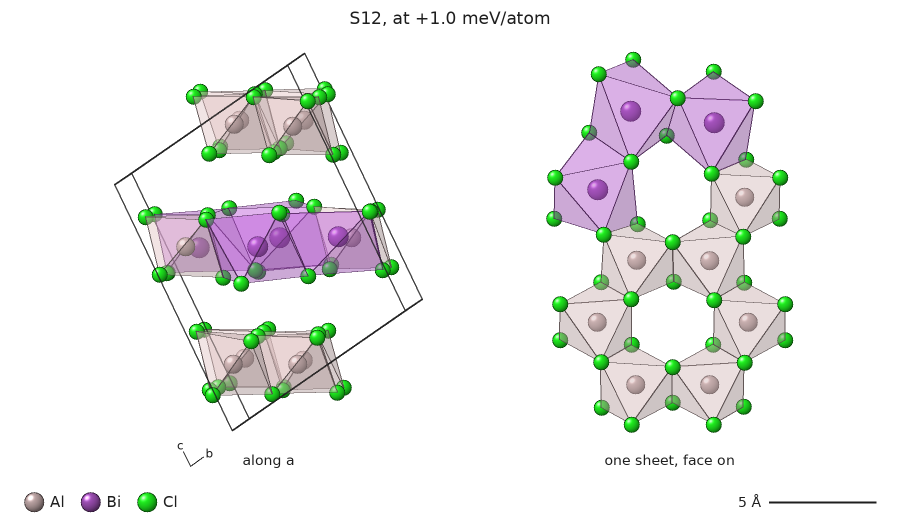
S12, at +1.0 meV/atom, seen along a (left) and as one sheet, face on (right), with its conventional cell outlined. Polyhedra are drawn round Al and Bi.

S13, with 56 atoms in the cell that was calculated:
P1; a 10.711, b 10.804, c 14.729, α 105.9, β 94.8, γ 119.6
Al 0.556 0.217 0.079
Al 0.725 0.946 0.359
Al 0.812 0.302 0.498
Al 0.039 0.112 0.787
Al 0.102 0.458 0.926
Al 0.329 0.268 0.216
Al 0.417 0.624 0.356
Al 0.586 0.354 0.635
Al 0.878 0.512 0.066
Al 0.263 0.059 0.648
Bi 0.440 0.816 0.934
Bi 0.702 0.754 0.780
Bi 0.978 0.913 0.206
Bi 0.163 0.658 0.508
Cl 0.725 0.891 0.971
Cl 0.311 0.153 0.054
Cl 0.630 0.433 0.039
Cl 0.508 0.082 0.915
Cl 0.499 0.004 0.117
Cl 0.357 0.559 0.970
Cl 0.975 0.029 0.390
Cl 0.564 0.227 0.474
Cl 0.865 0.515 0.458
Cl 0.772 0.168 0.336
Cl 0.760 0.079 0.521
Cl 0.672 0.729 0.389
Cl 0.289 0.197 0.809
Cl 0.852 0.373 0.905
Cl 0.140 0.664 0.885
Cl 0.076 0.330 0.765
Cl 0.065 0.240 0.949
Cl 0.001 0.906 0.829
Cl 0.578 0.344 0.240
Cl 0.166 0.542 0.324
Cl 0.470 0.842 0.325
Cl 0.382 0.492 0.193
Cl 0.370 0.403 0.378
Cl 0.276 0.056 0.256
Cl 0.830 0.418 0.660
Cl 0.417 0.679 0.744
Cl 0.785 0.010 0.743
Cl 0.642 0.567 0.597
Cl 0.634 0.488 0.799
Cl 0.511 0.138 0.675
Cl 0.121 0.575 0.089
Cl 0.693 0.835 0.194
Cl 0.079 0.180 0.175
Cl 0.925 0.717 0.023
Cl 0.934 0.658 0.231
Cl 0.805 0.300 0.111
Cl 0.449 0.736 0.520
Cl 0.020 0.995 0.625
Cl 0.336 0.270 0.603
Cl 0.207 0.912 0.483
Cl 0.216 0.853 0.691
Cl 0.062 0.391 0.539
Al has 6 Cl at 2.31–2.34 Å; Bi has 6 Cl at 2.67–2.74 Å.
Volume 24.57 Å³/atom. Energy +1.0 meV/atom.
By those neighbours, the Al polyhedra share edges with one another and form chains; the Bi polyhedra share edges with one another and form isolated groups. All the bonds between cations and anions together form sheets.

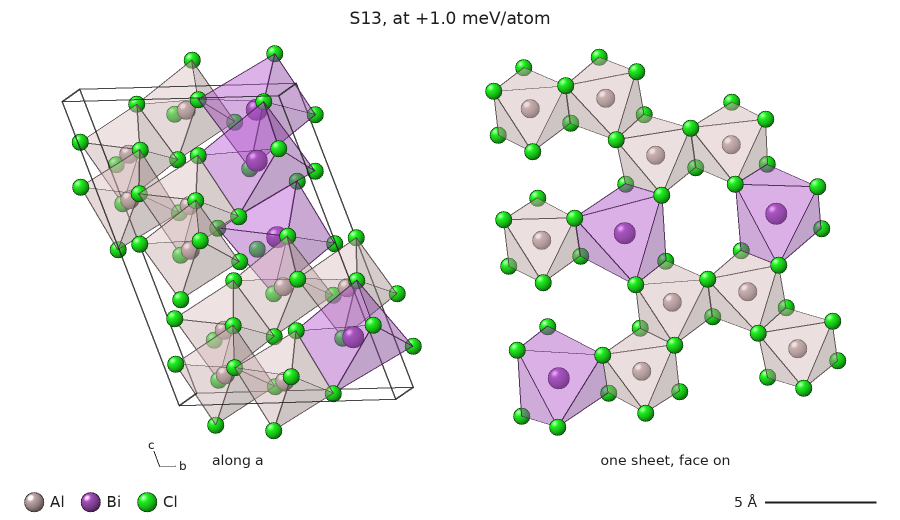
S13, at +1.0 meV/atom, seen along a (left) and as one sheet, face on (right), with its conventional cell outlined. Polyhedra are drawn round Al and Bi.

S14, with 56 atoms in the cell that was calculated:
R3; a 16.514, b 16.514, c 17.404, α 90.0, β 90.0, γ 120.0
Al 9b 0.152 0.712 0.570
Al 9b 0.976 0.763 0.565
Al 9b 0.107 0.486 0.570
Al 3a 0.000 0.000 0.235
Bi 9b 0.419 0.140 0.568
Bi 3a 0.000 0.000 0.549
Cl 9b 0.873 0.960 0.156
Cl 9b 0.102 0.794 0.644
Cl 9b 0.405 0.246 0.312
Cl 9b 0.214 0.304 0.312
Cl 9b 0.276 0.128 0.482
Cl 9b 0.326 0.349 0.495
Cl 9b 0.238 0.522 0.645
Cl 9b 0.021 0.360 0.651
Cl 9b 0.097 0.145 0.828
Cl 9b 0.460 0.021 0.491
Cl 9b 0.146 0.083 0.642
Cl 9b 0.594 0.753 0.494
Cl 9b 0.110 0.176 0.488
Cl 9b 0.960 0.087 0.315
Al has 6 Cl at 2.30–2.34 Å; Bi has 6 Cl at 2.65–2.76 Å.
Volume 24.47 Å³/atom. Energy +1.0 meV/atom.
By those neighbours, the Al polyhedra share edges with one another and form isolated groups; no two Bi share an anion. All the bonds between cations and anions together form sheets.

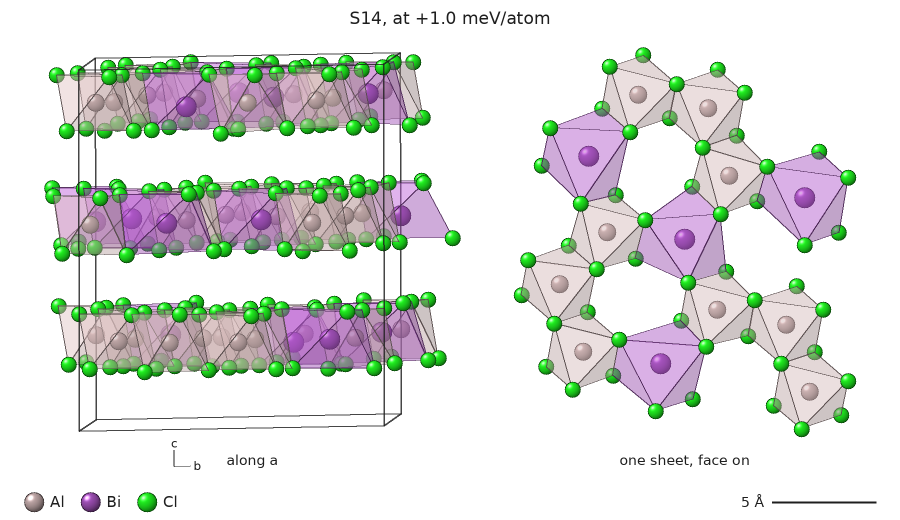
S14, at +1.0 meV/atom, seen along a (left) and as one sheet, face on (right), with its conventional cell outlined. Polyhedra are drawn round Al and Bi.

S15, with 56 atoms in the cell that was calculated:
P1; a 9.267, b 11.195, c 14.211, α 99.6, β 93.9, γ 107.1
Al 0.659 0.166 0.828
Al 0.206 0.535 0.742
Al 0.793 0.442 0.235
Al 0.474 0.126 0.601
Al 0.076 0.016 0.096
Al 0.612 0.390 0.008
Al 0.244 0.309 0.559
Al 0.387 0.571 0.967
Al 0.888 0.987 0.874
Al 0.506 0.904 0.414
Bi 0.043 0.256 0.306
Bi 0.312 0.815 0.161
Bi 0.964 0.739 0.692
Bi 0.743 0.688 0.433
Cl 0.590 0.910 0.263
Cl 0.830 0.986 0.031
Cl 0.763 0.226 0.223
Cl 0.824 0.658 0.252
Cl 0.637 0.604 0.023
Cl 0.575 0.172 0.978
Cl 0.722 0.172 0.673
Cl 0.994 0.258 0.494
Cl 0.952 0.495 0.686
Cl 0.972 0.988 0.726
Cl 0.759 0.936 0.472
Cl 0.711 0.437 0.385
Cl 0.860 0.438 0.081
Cl 0.141 0.529 0.896
Cl 0.037 0.799 0.071
Cl 0.131 0.237 0.130
Cl 0.910 0.201 0.889
Cl 0.841 0.768 0.855
Cl 0.033 0.743 0.509
Cl 0.261 0.871 0.349
Cl 0.222 0.095 0.544
Cl 0.281 0.526 0.589
Cl 0.047 0.496 0.298
Cl 0.999 0.004 0.247
Cl 0.137 0.029 0.942
Cl 0.411 0.114 0.755
Cl 0.364 0.356 0.947
Cl 0.433 0.792 0.996
Cl 0.250 0.752 0.760
Cl 0.169 0.317 0.711
Cl 0.324 0.322 0.408
Cl 0.546 0.386 0.162
Cl 0.451 0.684 0.389
Cl 0.555 0.123 0.450
Cl 0.332 0.053 0.151
Cl 0.301 0.562 0.114
Cl 0.452 0.578 0.813
Cl 0.673 0.661 0.610
Cl 0.638 0.952 0.815
Cl 0.697 0.383 0.858
Cl 0.497 0.339 0.619
Cl 0.435 0.909 0.568
Al has 6 Cl at 2.29–2.35 Å; Bi has 6 Cl at 2.64–2.77 Å.
Volume 24.61 Å³/atom. Energy +1.1 meV/atom.

S16, with 56 atoms in the cell that was calculated:
P1; a 10.084, b 10.811, c 12.995, α 87.3, β 89.4, γ 75.5
Al 0.177 0.836 0.351
Al 0.580 0.113 0.476
Al 0.551 0.291 0.248
Al 0.018 0.419 0.601
Al 0.994 0.609 0.381
Al 0.457 0.706 0.750
Al 0.405 0.885 0.526
Al 0.869 0.962 0.913
Al 0.322 0.271 0.060
Al 0.683 0.736 0.935
Bi 0.101 0.037 0.109
Bi 0.818 0.181 0.673
Bi 0.258 0.461 0.810
Bi 0.760 0.533 0.182
Cl 0.361 0.050 0.096
Cl 0.950 0.828 0.352
Cl 0.600 0.076 0.301
Cl 0.653 0.770 0.112
Cl 0.851 0.984 0.088
Cl 0.408 0.831 0.356
Cl 0.783 0.278 0.245
Cl 0.355 0.101 0.480
Cl 0.048 0.392 0.425
Cl 0.107 0.053 0.315
Cl 0.318 0.308 0.235
Cl 0.813 0.104 0.484
Cl 0.223 0.618 0.388
Cl 0.790 0.424 0.591
Cl 0.475 0.671 0.576
Cl 0.525 0.327 0.423
Cl 0.759 0.621 0.370
Cl 0.252 0.408 0.612
Cl 0.632 0.896 0.516
Cl 0.228 0.709 0.757
Cl 0.896 0.935 0.735
Cl 0.968 0.636 0.557
Cl 0.177 0.882 0.523
Cl 0.686 0.703 0.760
Cl 0.075 0.198 0.636
Cl 0.642 0.955 0.906
Cl 0.350 0.219 0.888
Cl 0.393 0.922 0.700
Cl 0.556 0.170 0.646
Cl 0.103 0.952 0.918
Cl 0.514 0.483 0.782
Cl 0.088 0.293 0.056
Cl 0.744 0.520 0.971
Cl 0.812 0.180 0.888
Cl 0.991 0.458 0.774
Cl 0.556 0.249 0.076
Cl 0.913 0.739 0.936
Cl 0.506 0.513 0.216
Cl 0.202 0.798 0.175
Cl 0.282 0.486 0.018
Cl 0.451 0.748 0.923
Cl 0.018 0.569 0.211
Al has 6 Cl at 2.28–2.35 Å; Bi has 6 Cl at 2.64–2.79 Å.
Volume 24.46 Å³/atom. Energy +1.1 meV/atom.

S17, with 56 atoms in the cell that was calculated:
P-1; a 10.395, b 10.555, c 13.554, α 79.9, β 82.0, γ 71.6
Al 2i 0.946 0.868 0.564
Al 2i 0.614 0.868 0.565
Al 2i 0.909 0.658 0.169
Al 2i 0.508 0.604 0.695
Al 2i 0.178 0.606 0.691
Bi 2i 0.257 0.697 0.155
Bi 2i 0.697 0.956 0.010
Cl 2i 0.675 0.637 0.570
Cl 2i 0.797 0.882 0.449
Cl 2i 0.475 0.901 0.437
Cl 2i 0.447 0.837 0.690
Cl 2i 0.764 0.855 0.682
Cl 2i 0.758 0.625 0.305
Cl 2i 0.077 0.679 0.040
Cl 2i 0.770 0.671 0.051
Cl 2i 0.989 0.426 0.183
Cl 2i 0.063 0.655 0.286
Cl 2i 0.831 0.890 0.173
Cl 2i 0.357 0.625 0.575
Cl 2i 0.036 0.637 0.565
Cl 2i 0.323 0.594 0.809
Cl 2i 0.088 0.836 0.689
Cl 2i 0.363 0.421 0.174
Cl 2i 0.417 0.625 0.312
Cl 2i 0.629 0.204 0.039
Cl 2i 0.865 0.041 0.847
Cl 2i 0.888 0.098 0.563
Cl 2i 0.516 0.053 0.863
Al has 6 Cl at 2.26–2.39 Å; Bi has 6 Cl at 2.57–2.89 Å.
Volume 24.70 Å³/atom. Energy +1.1 meV/atom.

S18, with 56 atoms in the cell that was calculated:
P-1; a 10.736, b 10.891, c 12.824, α 82.2, β 76.6, γ 71.2
Al 2i 0.007 0.341 0.997
Al 2i 0.142 0.398 0.430
Al 2i 0.280 0.122 0.858
Al 2i 0.419 0.485 0.290
Al 2i 0.443 0.793 0.280
Bi 2i 0.158 0.052 0.423
Bi 2i 0.287 0.771 0.855
Cl 2i 0.219 0.599 0.010
Cl 2i 0.971 0.486 0.125
Cl 2i 0.947 0.794 0.140
Cl 2i 0.022 0.818 0.868
Cl 2i 0.764 0.738 0.007
Cl 2i 0.188 0.557 0.300
Cl 2i 0.123 0.231 0.560
Cl 2i 0.086 0.534 0.569
Cl 2i 0.369 0.339 0.430
Cl 2i 0.176 0.264 0.294
Cl 2i 0.327 0.280 0.727
Cl 2i 0.255 0.957 0.988
Cl 2i 0.507 0.057 0.857
Cl 2i 0.303 0.988 0.725
Cl 2i 0.403 0.634 0.410
Cl 2i 0.422 0.926 0.413
Cl 2i 0.459 0.645 0.159
Cl 2i 0.218 0.883 0.270
Cl 2i 0.553 0.648 0.844
Cl 2i 0.355 0.604 0.700
Cl 2i 0.895 0.122 0.415
Al has 6 Cl at 2.31–2.33 Å; Bi has 6 Cl at 2.69–2.73 Å.
Volume 24.60 Å³/atom. Energy +1.1 meV/atom.

S19, with 56 atoms in the cell that was calculated:
P1; a 10.722, b 10.838, c 14.624, α 85.1, β 68.5, γ 60.8
Al 0.870 0.220 0.363
Al 0.856 0.478 0.495
Al 0.549 0.224 0.362
Al 0.378 0.083 0.794
Al 0.283 0.675 0.078
Al 0.225 0.949 0.221
Al 0.177 0.480 0.490
Al 0.136 0.745 0.627
Al 0.037 0.368 0.932
Al 0.987 0.643 0.067
Bi 0.749 0.041 0.788
Bi 0.683 0.376 0.932
Bi 0.587 0.942 0.205
Bi 0.454 0.767 0.654
Cl 0.090 0.041 0.385
Cl 0.639 0.657 0.467
Cl 0.965 0.624 0.449
Cl 0.958 0.382 0.332
Cl 0.768 0.315 0.526
Cl 0.757 0.076 0.406
Cl 0.022 0.829 0.792
Cl 0.422 0.593 0.910
Cl 0.830 0.528 0.890
Cl 0.850 0.226 0.746
Cl 0.604 0.171 0.980
Cl 0.580 0.904 0.831
Cl 0.839 0.734 0.232
Cl 0.332 0.383 0.328
Cl 0.649 0.378 0.334
Cl 0.676 0.140 0.198
Cl 0.475 0.048 0.392
Cl 0.439 0.792 0.260
Cl 0.737 0.563 0.660
Cl 0.167 0.268 0.769
Cl 0.499 0.223 0.750
Cl 0.498 0.993 0.628
Cl 0.263 0.945 0.830
Cl 0.352 0.582 0.660
Cl 0.499 0.518 0.113
Cl 0.001 0.120 0.200
Cl 0.316 0.108 0.181
Cl 0.344 0.855 0.057
Cl 0.151 0.776 0.242
Cl 0.200 0.509 0.110
Cl 0.393 0.320 0.524
Cl 0.914 0.916 0.601
Cl 0.231 0.904 0.585
Cl 0.249 0.655 0.463
Cl 0.052 0.581 0.653
Cl 0.082 0.323 0.522
Cl 0.253 0.191 0.957
Cl 0.783 0.795 0.021
Cl 0.067 0.811 0.038
Cl 0.128 0.528 0.906
Cl 0.919 0.467 0.095
Cl 0.925 0.222 0.982
Al has 6 Cl at 2.28–2.36 Å; Bi has 6 Cl at 2.64–2.77 Å.
Volume 24.48 Å³/atom. Energy +1.1 meV/atom.

S477, with 28 atoms in the cell that was calculated:
P1; a 9.436, b 9.562, c 9.802, α 101.3, β 90.9, γ 113.7
Al 0.026 0.874 0.614
Al 0.572 0.265 0.493
Al 0.973 0.137 0.228
Al 0.523 0.528 0.099
Al 0.373 0.699 0.852
Bi 0.864 0.167 0.660
Bi 0.679 0.226 0.049
Cl 0.983 0.727 0.754
Cl 0.067 0.007 0.095
Cl 0.386 0.913 0.981
Cl 0.418 0.290 0.981
Cl 0.399 0.602 0.248
Cl 0.743 0.542 0.187
Cl 0.588 0.675 0.942
Cl 0.802 0.871 0.529
Cl 0.121 0.116 0.738
Cl 0.087 0.226 0.436
Cl 0.399 0.708 0.644
Cl 0.471 0.381 0.632
Cl 0.759 0.025 0.863
Cl 0.725 0.015 0.226
Cl 0.982 0.343 0.150
Cl 0.783 0.376 0.855
Cl 0.148 0.843 0.444
Cl 0.186 0.499 0.887
Cl 0.459 0.191 0.286
Cl 0.561 0.056 0.565
Cl 0.819 0.387 0.493
Al has 4 Cl at 2.07–2.31 Å; Bi has 6 or 7 Cl at 2.57–3.06 Å (uncounted ones from 3.09).
Volume 28.21 Å³/atom. Energy +12.4 meV/atom.
By those neighbours, the Al polyhedra share corners with one another and form isolated groups; the Bi polyhedra share edges with one another and form isolated groups. All the bonds between cations and anions together form chains.

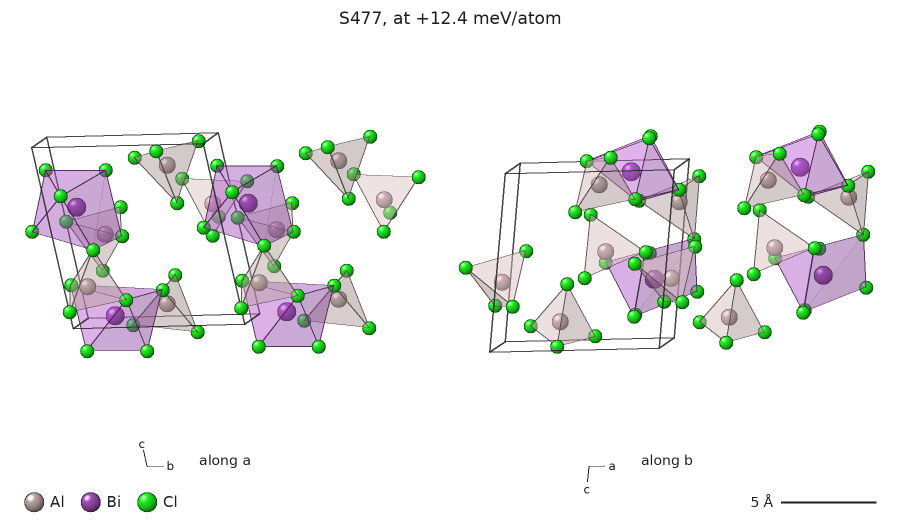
S477, at +12.4 meV/atom, seen along a (left) and along b (right), with its conventional cell outlined. Polyhedra are drawn round Al and Bi.

S503, with 28 atoms in the cell that was calculated:
P1; a 7.223, b 9.864, c 11.925, α 91.3, β 95.7, γ 107.7
Al 0.309 0.106 0.219
Al 0.719 0.023 0.701
Al 0.755 0.737 0.489
Al 0.020 0.545 0.122
Al 0.224 0.510 0.759
Bi 0.347 0.392 0.421
Bi 0.344 0.835 0.958
Cl 0.318 0.198 0.542
Cl 0.568 0.853 0.561
Cl 0.186 0.527 0.576
Cl 0.563 0.289 0.284
Cl 0.336 0.921 0.287
Cl 0.074 0.179 0.271
Cl 0.659 0.941 0.063
Cl 0.321 0.591 0.073
Cl 0.275 0.098 0.038
Cl 0.817 0.209 0.615
Cl 0.920 0.952 0.802
Cl 0.465 0.027 0.784
Cl 0.048 0.849 0.526
Cl 0.677 0.530 0.565
Cl 0.624 0.684 0.321
Cl 0.050 0.539 0.302
Cl 0.837 0.354 0.042
Cl 0.954 0.734 0.072
Cl 0.255 0.321 0.816
Cl 0.005 0.591 0.813
Cl 0.498 0.680 0.822
Al has 4 Cl at 2.06–2.28 Å; Bi has 4 or 5 Cl at 2.39–2.87 Å (uncounted ones from 2.94).
Volume 28.71 Å³/atom. Energy +16.7 meV/atom.
By those neighbours, the Al polyhedra share corners with one another and form isolated groups; no two Bi share an anion. All the bonds between cations and anions together form isolated groups.

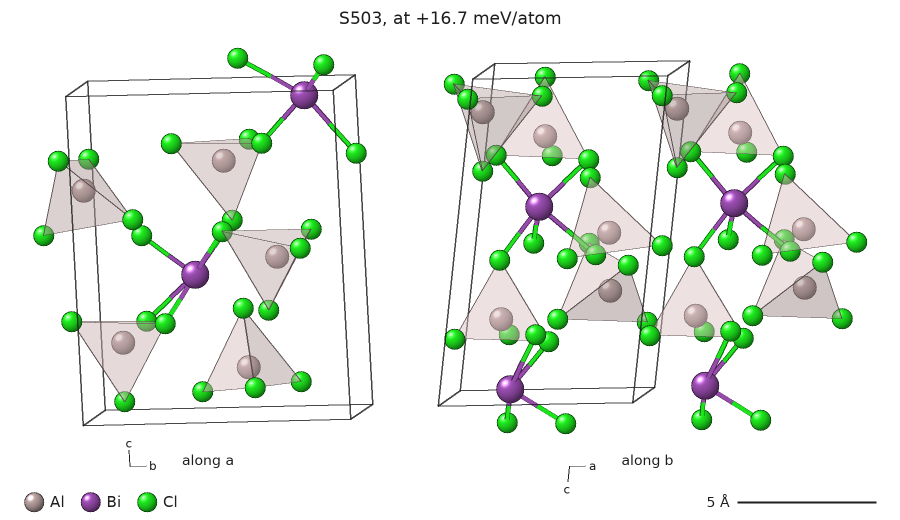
S503, at +16.7 meV/atom, seen along a (left) and along b (right), with its conventional cell outlined. Polyhedra are drawn round Al.

S504, with 28 atoms in the cell that was calculated:
P1; a 6.698, b 9.635, c 13.630, α 78.5, β 77.5, γ 70.4
Al 0.332 0.849 0.054
Al 0.897 0.090 0.597
Al 0.889 0.643 0.760
Al 0.031 0.305 0.715
Al 0.779 0.693 0.340
Bi 0.231 0.412 0.200
Bi 0.864 0.137 0.178
Cl 0.567 0.930 0.960
Cl 0.131 0.527 0.643
Cl 0.578 0.594 0.449
Cl 0.612 0.170 0.538
Cl 0.042 0.281 0.555
Cl 0.694 0.926 0.346
Cl 0.039 0.651 0.876
Cl 0.808 0.650 0.187
Cl 0.410 0.616 0.041
Cl 0.282 0.202 0.796
Cl 0.531 0.215 0.085
Cl 0.002 0.335 0.062
Cl 0.112 0.582 0.363
Cl 0.014 0.968 0.015
Cl 0.741 0.454 0.801
Cl 0.568 0.338 0.290
Cl 0.139 0.903 0.552
Cl 0.865 0.111 0.758
Cl 0.278 0.887 0.209
Cl 0.655 0.828 0.703
Cl 0.096 0.210 0.315
Al has 4 or 5 Cl at 2.07–2.41 Å; Bi has 5 or 7 Cl at 2.51–3.01 Å (uncounted ones from 3.03).
Volume 28.63 Å³/atom. Energy +16.7 meV/atom.
By those neighbours, the Al polyhedra share edges with one another and form isolated groups; the Bi polyhedra share edges with one another and form chains. All the bonds between cations and anions together form isolated groups and sheets.

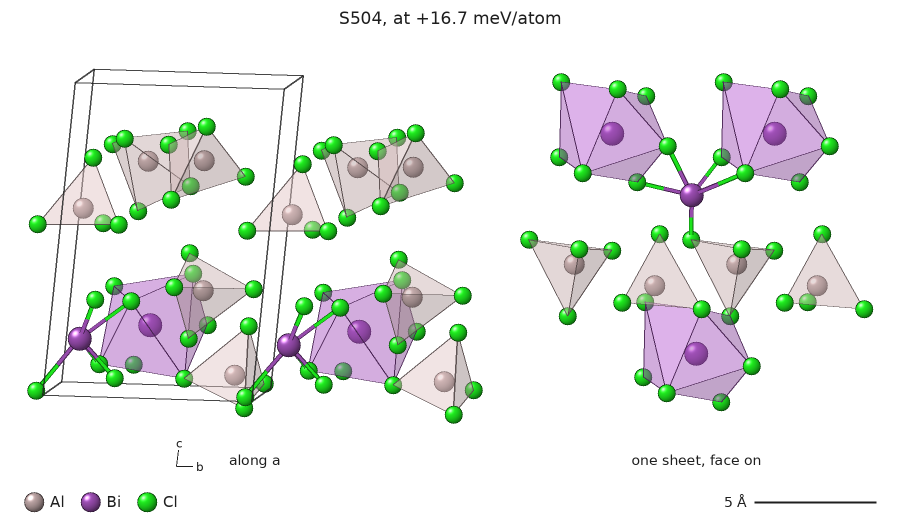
S504, at +16.7 meV/atom, seen along a (left) and as one sheet, face on (right), with its conventional cell outlined. Polyhedra are drawn round Al and Bi where four to nine neighbours enclose it.

S515, with 56 atoms in the cell that was calculated:
P1; a 9.403, b 9.719, c 18.423, α 86.0, β 79.3, γ 85.4
Al 0.229 0.784 0.867
Al 0.344 0.697 0.530
Al 0.826 0.713 0.926
Al 0.888 0.189 0.698
Al 0.551 0.922 0.636
Al 0.733 0.244 0.355
Al 0.937 0.161 0.031
Al 0.318 0.219 0.425
Al 0.379 0.692 0.207
Al 0.061 0.420 0.132
Bi 0.476 0.100 0.826
Bi 0.028 0.471 0.567
Bi 0.968 0.573 0.326
Bi 0.530 0.953 0.065
Cl 0.578 0.811 0.735
Cl 0.128 0.735 0.506
Cl 0.337 0.318 0.823
Cl 0.340 0.857 0.612
Cl 0.202 0.162 0.531
Cl 0.199 0.998 0.828
Cl 0.043 0.747 0.960
Cl 0.227 0.649 0.786
Cl 0.898 0.230 0.928
Cl 0.341 0.503 0.592
Cl 0.071 0.302 0.705
Cl 0.756 0.919 0.896
Cl 0.923 0.976 0.698
Cl 0.852 0.572 0.846
Cl 0.877 0.612 0.656
Cl 0.712 0.910 0.542
Cl 0.489 0.156 0.962
Cl 0.824 0.277 0.595
Cl 0.712 0.259 0.785
Cl 0.410 0.780 0.922
Cl 0.484 0.132 0.666
Cl 0.098 0.301 0.228
Cl 0.862 0.338 0.104
Cl 0.841 0.796 0.328
Cl 0.146 0.088 0.044
Cl 0.702 0.655 0.031
Cl 0.717 0.462 0.314
Cl 0.545 0.236 0.450
Cl 0.705 0.120 0.272
Cl 0.507 0.719 0.438
Cl 0.805 0.996 0.087
Cl 0.568 0.804 0.204
Cl 0.249 0.430 0.401
Cl 0.425 0.480 0.200
Cl 0.325 0.082 0.344
Cl 0.431 0.131 0.147
Cl 0.219 0.441 0.038
Cl 0.856 0.553 0.471
Cl 0.295 0.788 0.112
Cl 0.216 0.742 0.303
Cl 0.915 0.210 0.405
Cl 0.974 0.621 0.172
Al has 4 Cl at 2.06–2.29 Å; Bi has 3 or 4 Cl at 2.39–2.85 Å (uncounted ones from 2.89).
Volume 29.40 Å³/atom. Energy +18.1 meV/atom.
By those neighbours, the Al polyhedra share corners with one another and form isolated groups; the Bi polyhedra share corners with one another and form isolated groups. All the bonds between cations and anions together form isolated groups and chains.

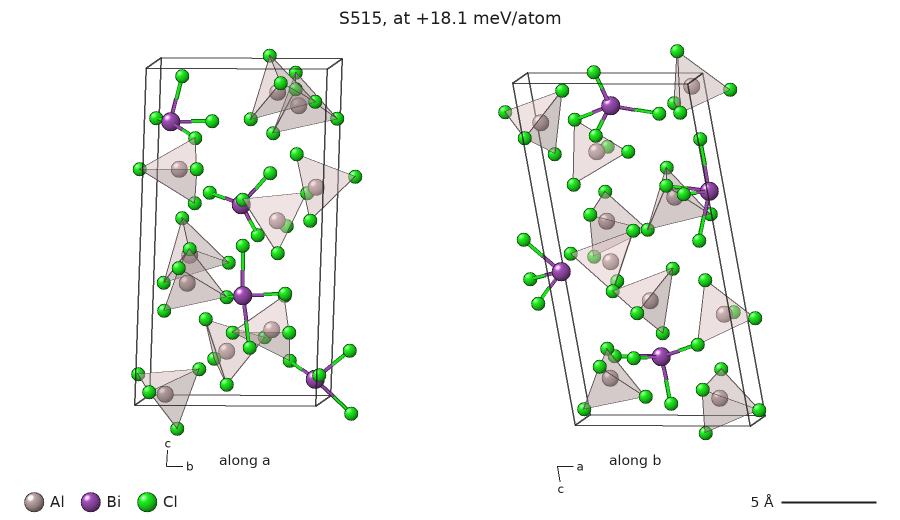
S515, at +18.1 meV/atom, seen along a (left) and along b (right), with its conventional cell outlined. Polyhedra are drawn round Al.

S588, with 28 atoms in the cell that was calculated:
P1; a 6.618, b 9.330, c 14.365, α 95.5, β 93.3, γ 106.2
Al 0.708 0.179 0.176
Al 0.476 0.300 0.790
Al 0.631 0.554 0.245
Al 0.214 0.888 0.068
Al 0.862 0.609 0.486
Bi 0.687 0.710 0.876
Bi 0.204 0.993 0.599
Cl 0.699 0.614 0.111
Cl 0.494 0.305 0.239
Cl 0.398 0.502 0.753
Cl 0.433 0.649 0.319
Cl 0.802 0.825 0.518
Cl 0.557 0.899 0.806
Cl 0.196 0.143 0.819
Cl 0.356 0.982 0.451
Cl 0.158 0.625 0.555
Cl 0.081 0.208 0.573
Cl 0.508 0.068 0.042
Cl 0.955 0.716 0.767
Cl 0.965 0.958 0.999
Cl 0.717 0.380 0.901
Cl 0.201 0.906 0.213
Cl 0.932 0.599 0.333
Cl 0.970 0.332 0.133
Cl 0.235 0.687 0.995
Cl 0.754 0.031 0.267
Cl 0.603 0.428 0.497
Cl 0.595 0.198 0.672
Al has 4 Cl at 2.06–2.27 Å; Bi has 4 Cl at 2.41–2.89 Å.
Volume 30.16 Å³/atom. Energy +22.7 meV/atom.
By those neighbours, the Al polyhedra share corners with one another and form isolated groups; no two Bi share an anion. All the bonds between cations and anions together form chains.

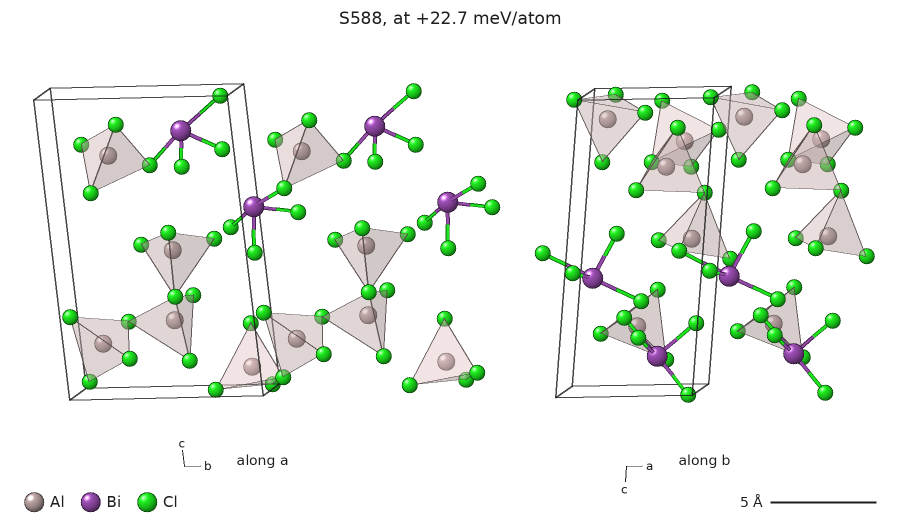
S588, at +22.7 meV/atom, seen along a (left) and along b (right), with its conventional cell outlined. Polyhedra are drawn round Al.

S642, with 56 atoms in the cell that was calculated:
P1; a 6.482, b 9.530, c 29.293, α 82.2, β 85.3, γ 70.2
Al 0.461 0.796 0.103
Al 0.862 0.728 0.400
Al 0.920 0.434 0.122
Al 0.548 0.092 0.004
Al 0.786 0.445 0.248
Al 0.476 0.831 0.592
Al 0.888 0.644 0.902
Al 0.913 0.474 0.624
Al 0.689 0.135 0.541
Al 0.742 0.369 0.742
Bi 0.063 0.318 0.444
Bi 0.824 0.052 0.308
Bi 0.051 0.225 0.918
Bi 0.798 0.976 0.803
Cl 0.841 0.338 0.070
Cl 0.828 0.685 0.106
Cl 0.147 0.536 0.382
Cl 0.236 0.359 0.146
Cl 0.055 0.240 0.267
Cl 0.365 0.132 0.407
Cl 0.979 0.899 0.414
Cl 0.654 0.062 0.237
Cl 0.514 0.434 0.290
Cl 0.160 0.854 0.292
Cl 0.455 0.031 0.079
Cl 0.794 0.307 0.392
Cl 0.012 0.072 0.507
Cl 0.696 0.639 0.455
Cl 0.892 0.046 0.003
Cl 0.684 0.411 0.180
Cl 0.347 0.700 0.056
Cl 0.479 0.331 0.505
Cl 0.322 0.810 0.170
Cl 0.885 0.632 0.239
Cl 0.654 0.817 0.342
Cl 0.917 0.423 0.557
Cl 0.808 0.724 0.623
Cl 0.126 0.458 0.868
Cl 0.196 0.373 0.660
Cl 0.998 0.152 0.744
Cl 0.236 0.087 0.853
Cl 0.045 0.793 0.915
Cl 0.608 0.953 0.739
Cl 0.462 0.332 0.775
Cl 0.136 0.776 0.788
Cl 0.573 0.947 0.526
Cl 0.699 0.257 0.886
Cl 0.456 0.958 0.963
Cl 0.768 0.526 0.959
Cl 0.701 0.117 0.612
Cl 0.644 0.427 0.667
Cl 0.370 0.669 0.570
Cl 0.353 0.319 0.992
Cl 0.270 0.972 0.637
Cl 0.841 0.540 0.758
Cl 0.636 0.753 0.853
Al has 4 Cl at 2.06–2.27 Å; Bi has 3 or 4 Cl at 2.41–2.88 Å.
Volume 30.10 Å³/atom. Energy +24.5 meV/atom.
By those neighbours, the Al polyhedra share corners with one another and form isolated groups; no two Bi share an anion. All the bonds between cations and anions together form isolated groups.

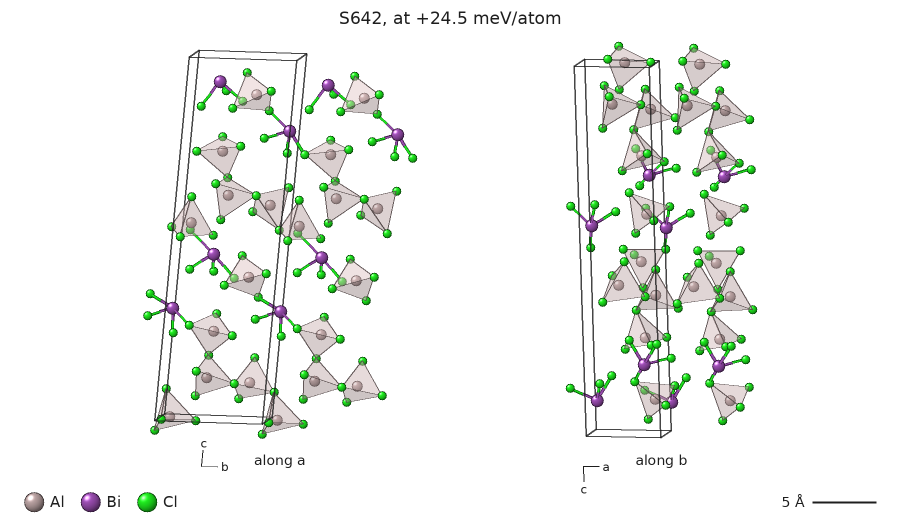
S642, at +24.5 meV/atom, seen along a (left) and along b (right), with its conventional cell outlined. Polyhedra are drawn round Al.

The lowest state's formation energy from the elements is -1.461 eV per atom. It lies at +23.3 meV/atom against the lowest mixture of the competing phases that were tried. At 0 K in this potential, Al5Bi2Cl21 is unstable against decomposition into AlCl3 and AlBiCl6. In this potential, at 100, 200 and 300 K Al5Bi2Cl21 is unstable, and would split into AlBiCl6 and AlCl3; at 450 K it is unstable, and would split into AlBiCl6 and Al2Cl6 gas; at 600 K it is unstable, and would split into BiCl3 and Al2Cl6 gas; at 750 K it is unstable, and would split into Al2Cl6 gas and BiCl3 gas; at 900 K it is unstable, and would split into AlCl3 gas and BiCl3 gas.
